# Thermal expansion and heat capacity: Li20Zr2Ti, polymorph F1

Li20Zr2Ti is treated as an alloy, with no charges.

The phonons here are calculated in the learned interatomic potential that was used for the structure search.

A harmonic crystal doesn't expand. A real one does because its frequencies change with strain, so that straining it can lower the phonons' free energy at the cost of some elastic energy. Two routes are taken. The first expands to first order about the static structure, which gives every direction. The second finds the least of the free energy over several volumes, which also gives the bulk modulus against temperature, but it keeps the static shape of the cell at each volume. Neither includes the change of frequency that the phonons' own amplitudes bring.

Polymorph F1's values are those of ordering F1-1 (P1, 23 atoms) alone. It stands for 100% of the weight at 300 K, which is its own and that of any other orderings that weren't calculated and are assigned to it. It is periodic, so disorder among the sites isn't included.

## Polymorph F1

The ordering (P1, 23 atoms) was taken from DFT and relaxed again in the learned potential, since phonons need a structure at rest in the forces that are used. Its volume went from 20.735 to 20.288 Å³ per atom, a change of −2.2%, and the furthest that an atom moved within the cell was 0.076 Å. The conventional cell is then a = 3.051, b = 3.051 and c = 50.189 Å, with α = 88.3°, β = 88.3° and γ = 90.0°.

The force constants come from moving each of the 23 atoms of the primitive cell by ±0.02 Å along three axes, in a supercell of 2921 atoms whose shortest repeat is 36.7 Å. On a mesh of 22×22×2 wave vectors, which avoids Γ, the frequencies reach 10.31 THz and average 6.42 THz. The lowest is 0.19 THz, so none is imaginary.

The mesh's modes are spread as follows, per atom of the crystal. Each mode is divided among the elements by their shares of its kinetic energy.

| Frequency (THz) | All | Li | Ti | Zr |
| --- | --- | --- | --- | --- |
| 0.00 to 0.34 | 0.0004 | 0.0001 | 0.0001 | 0.0002 |
| 0.34 to 0.69 | 0.0034 | 0.0013 | 0.0004 | 0.0017 |
| 0.69 to 1.03 | 0.0070 | 0.0037 | 0.0007 | 0.0026 |
| 1.03 to 1.37 | 0.0122 | 0.0072 | 0.0010 | 0.0040 |
| 1.37 to 1.72 | 0.0158 | 0.0107 | 0.0010 | 0.0040 |
| 1.72 to 2.06 | 0.0223 | 0.0165 | 0.0012 | 0.0046 |
| 2.06 to 2.41 | 0.0368 | 0.0261 | 0.0022 | 0.0085 |
| 2.41 to 2.75 | 0.0674 | 0.0322 | 0.0053 | 0.0299 |
| 2.75 to 3.09 | 0.0650 | 0.0405 | 0.0029 | 0.0217 |
| 3.09 to 3.44 | 0.0737 | 0.0530 | 0.0024 | 0.0183 |
| 3.44 to 3.78 | 0.0923 | 0.0670 | 0.0040 | 0.0212 |
| 3.78 to 4.12 | 0.1205 | 0.0947 | 0.0043 | 0.0215 |
| 4.12 to 4.47 | 0.1127 | 0.0908 | 0.0048 | 0.0172 |
| 4.47 to 4.81 | 0.1273 | 0.1033 | 0.0054 | 0.0185 |
| 4.81 to 5.15 | 0.1391 | 0.1087 | 0.0076 | 0.0228 |
| 5.15 to 5.50 | 0.1506 | 0.1216 | 0.0080 | 0.0209 |
| 5.50 to 5.84 | 0.1440 | 0.1254 | 0.0065 | 0.0121 |
| 5.84 to 6.18 | 0.1552 | 0.1398 | 0.0069 | 0.0085 |
| 6.18 to 6.53 | 0.1723 | 0.1554 | 0.0124 | 0.0046 |
| 6.53 to 6.87 | 0.1815 | 0.1514 | 0.0231 | 0.0069 |
| 6.87 to 7.22 | 0.1468 | 0.1194 | 0.0209 | 0.0065 |
| 7.22 to 7.56 | 0.1251 | 0.1135 | 0.0088 | 0.0028 |
| 7.56 to 7.90 | 0.1211 | 0.1203 | 0.0003 | 0.0004 |
| 7.90 to 8.25 | 0.1383 | 0.1380 | 0.0000 | 0.0003 |
| 8.25 to 8.59 | 0.1471 | 0.1467 | 0.0000 | 0.0003 |
| 8.59 to 8.93 | 0.1150 | 0.1148 | 0.0000 | 0.0002 |
| 8.93 to 9.28 | 0.1681 | 0.1679 | 0.0000 | 0.0002 |
| 9.28 to 9.62 | 0.2431 | 0.2427 | 0.0000 | 0.0003 |
| 9.62 to 9.96 | 0.0657 | 0.0656 | 0.0000 | 0.0001 |
| 9.96 to 10.31 | 0.0305 | 0.0304 | 0.0000 | 0.0000 |

### Heat capacity and entropy

With x = hν/kT, a mode adds k·x²eˣ/(eˣ − 1)² to the heat capacity, k[x/(eˣ − 1) − ln(1 − e⁻ˣ)] to the entropy, and hν/2 + kT ln(1 − e⁻ˣ) to the free energy. These are averaged over the mesh, and given per atom. The mean square frequency is 45.89 THz², which corresponds to a Debye temperature of (h/k)·√(5⟨ν²⟩/3) = 420 K.

| T (K) | Free energy (meV) | Energy (meV) | Entropy (k) | Cv (k) | Cv (J/(g K)) |
| --- | --- | --- | --- | --- | --- |
| 0 | 39.80 | 39.80 | 0.0000 | 0.0000 | 0.0000 |
| 30 | 39.76 | 39.89 | 0.0488 | 0.1342 | 0.0695 |
| 40 | 39.70 | 40.06 | 0.1063 | 0.2814 | 0.1458 |
| 50 | 39.57 | 40.39 | 0.1888 | 0.4707 | 0.2439 |
| 75 | 38.87 | 41.98 | 0.4808 | 1.0085 | 0.5225 |
| 100 | 37.45 | 44.68 | 0.8392 | 1.4875 | 0.7707 |
| 125 | 35.24 | 48.30 | 1.2123 | 1.8508 | 0.9589 |
| 150 | 32.24 | 52.59 | 1.5742 | 2.1135 | 1.0950 |
| 200 | 24.00 | 62.47 | 2.2320 | 2.4406 | 1.2645 |
| 250 | 13.14 | 73.41 | 2.7978 | 2.6209 | 1.3579 |
| 300 | 0.01 | 84.95 | 3.2859 | 2.7281 | 1.4134 |
| 350 | −15.09 | 96.87 | 3.7119 | 2.7962 | 1.4487 |
| 400 | −31.91 | 109.02 | 4.0885 | 2.8419 | 1.4724 |
| 450 | −50.26 | 121.34 | 4.4252 | 2.8740 | 1.4890 |
| 500 | −70.00 | 133.77 | 4.7292 | 2.8972 | 1.5010 |
| 600 | −113.10 | 158.88 | 5.2604 | 2.9280 | 1.5170 |
| 700 | −160.43 | 184.20 | 5.7133 | 2.9468 | 1.5267 |
| 800 | −211.40 | 209.65 | 6.1077 | 2.9592 | 1.5331 |
| 900 | −265.57 | 235.19 | 6.4567 | 2.9677 | 1.5375 |
| 1000 | −322.58 | 260.79 | 6.7697 | 2.9738 | 1.5407 |

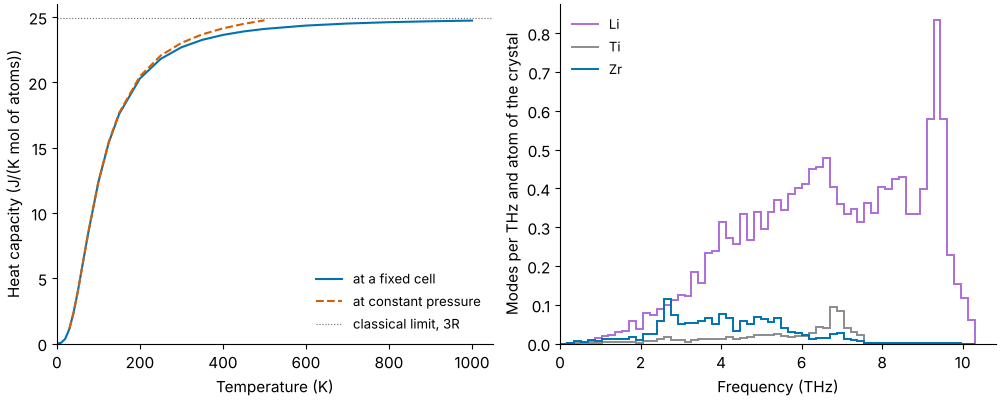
The lattice's heat capacity in F1 (left), and the density of the phonons from which it comes, divided among the elements by their shares of each mode's kinetic energy (right). The curve at constant pressure ends before the strain from warming passes 1.7% in the mean or 3% in one direction.

### Stiffness

The cell was strained by ±0.6% in each of the six Voigt directions, with shears as engineering strains, and its atoms were relaxed each time. x, y and z are the Cartesian axes in which the conventional cell's unit vectors are a = (1.000, −0.002, 0.000), b = (0.002, 1.000, 0.000), c = (0.030, 0.030, 0.999). Stresses are in GPa, and positive in tension.

| Strain | xx | yy | zz | yz | xz | xy | Energy (meV/atom) | Largest shift (Å) |
| --- | --- | --- | --- | --- | --- | --- | --- | --- |
| +xx | 0.238 | 0.035 | 0.077 | 0.000 | 0.000 | 0.000 | 0.091 | 0.012 |
| −xx | −0.247 | −0.037 | −0.077 | 0.000 | 0.000 | 0.000 | 0.094 | 0.012 |
| +yy | 0.035 | 0.238 | 0.077 | 0.000 | 0.000 | 0.000 | 0.091 | 0.012 |
| −yy | −0.037 | −0.247 | −0.077 | 0.000 | 0.000 | 0.000 | 0.093 | 0.012 |
| +zz | 0.076 | 0.076 | 0.103 | 0.000 | 0.000 | 0.000 | 0.039 | 0.018 |
| −zz | −0.078 | −0.078 | −0.103 | 0.000 | 0.000 | 0.000 | 0.039 | 0.018 |
| +yz | −0.001 | 0.001 | 0.000 | 0.068 | 0.000 | 0.000 | 0.026 | 0.017 |
| −yz | −0.001 | 0.001 | −0.001 | −0.068 | 0.000 | 0.000 | 0.026 | 0.018 |
| +xz | 0.001 | −0.001 | −0.001 | 0.000 | 0.068 | 0.000 | 0.026 | 0.017 |
| −xz | 0.001 | −0.001 | −0.001 | 0.000 | −0.068 | 0.000 | 0.026 | 0.017 |
| +xy | 0.000 | 0.000 | −0.001 | 0.000 | 0.000 | 0.027 | 0.009 | 0.000 |
| −xy | 0.000 | 0.000 | −0.001 | 0.000 | 0.000 | −0.027 | 0.009 | 0.000 |

Each column of the stiffness is the difference between two such stresses over 0.012. So C₁₁ = (0.238 − (−0.247))/0.012 = 40.4 GPa. Making the matrix symmetric and giving it the relaxed structure's symmetry changes no entry by more than 0.1 GPa.

| C (GPa) | xx | yy | zz | yz | xz | xy |
| --- | --- | --- | --- | --- | --- | --- |
| xx | 40.4 | 5.9 | 12.8 | 0.0 | 0.0 | 0.0 |
| yy | 5.9 | 40.4 | 12.8 | 0.0 | 0.0 | 0.0 |
| zz | 12.8 | 12.8 | 17.2 | 0.0 | 0.0 | 0.0 |
| yz | 0.0 | 0.0 | 0.0 | 11.3 | 0.0 | 0.0 |
| xz | 0.0 | 0.0 | 0.0 | 0.0 | 11.3 | 0.0 |
| xy | 0.0 | 0.0 | 0.0 | 0.0 | 0.0 | 4.5 |

Its least eigenvalue is 4.5 GPa, so it resists every strain. Its inverse is the compliance S, and one over the sum of S's upper left nine entries is the static bulk modulus under even pressure, 15.9 GPa.

### Grüneisen parameters

The force constants were calculated again in each of the twelve strained cells. A mode with eigenvector e and angular frequency ω then has γᵢ = −⟨e|∂D/∂εᵢ|e⟩/(2ω²) = −∂ln ω/∂εᵢ, where D is the dynamical matrix, and its volume parameter is the mean of γ along x, y and z. The optical modes at Γ are these. Each tensor is given the relaxed structure's symmetry, since a supercell can have less. Modes within 0.005 THz share their mean.

| Mode | THz | Mostly | γ xx | γ yy | γ zz | γ volume |
| --- | --- | --- | --- | --- | --- | --- |
| 4 | 0.57 | Li 73% | −0.97 | −0.98 | 1.09 | −0.28 |
| 5 | 0.58 | Li 73% | −0.85 | −0.84 | 2.45 | 0.25 |
| 6 | 0.69 | Li 72% | 1.00 | 1.00 | −0.93 | 0.36 |
| 7 | 0.95 | Li 100% | −1.00 | −1.00 | 1.73 | −0.09 |
| 8 | 0.96 | Li 100% | −0.29 | −0.29 | 1.20 | 0.21 |
| 9 | 1.15 | Li 100% | 0.13 | 0.13 | −0.57 | −0.10 |
| 10 | 1.49 | Li 95% | −0.71 | −0.70 | 0.37 | −0.35 |
| 11 | 1.50 | Li 95% | −0.09 | −0.09 | 0.99 | 0.27 |
| 12 | 1.80 | Li 95% | 1.22 | 1.23 | −0.06 | 0.80 |
| 13 | 1.90 | Li 95% | −0.44 | −0.44 | 1.46 | 0.19 |
| 14 | 1.91 | Li 95% | −0.59 | −0.59 | 1.40 | 0.07 |
| 15 | 2.32 | Li 98% | 1.18 | 1.18 | 0.19 | 0.85 |
| 16 | 2.47 | Li 98% | −0.37 | −0.37 | 1.94 | 0.40 |
| 17 | 2.47 | Li 98% | −0.37 | −0.37 | 1.94 | 0.40 |
| 18 | 2.59 | Zr 58% | −0.28 | −0.28 | 0.43 | −0.04 |
| 19 | 2.60 | Zr 58% | −0.43 | −0.44 | 0.79 | −0.03 |
| 20 | 2.98 | Li 98% | 1.23 | 1.23 | 0.08 | 0.85 |
| 21 | 3.08 | Li 74% | −0.36 | −0.36 | 1.57 | 0.29 |
| 22 | 3.09 | Li 75% | −0.36 | −0.36 | 1.57 | 0.29 |
| 23 | 3.38 | Li 54% | 0.96 | 0.96 | 0.28 | 0.73 |
| 24 | 3.44 | Li 98% | −0.44 | −0.44 | 1.48 | 0.20 |
| 25 | 3.45 | Li 98% | −0.30 | −0.29 | 1.31 | 0.24 |
| 26 | 3.77 | Li 56% | 1.15 | 1.15 | 0.29 | 0.86 |
| 27 | 3.98 | Li 95% | −0.36 | −0.36 | 1.99 | 0.42 |
| 28 | 3.99 | Li 95% | −0.37 | −0.37 | 1.90 | 0.38 |
| 29 | 4.22 | Li 99% | 0.41 | 0.41 | 0.10 | 0.31 |
| 30 | 4.39 | Li 95% | −0.22 | −0.22 | 1.89 | 0.48 |
| 31 | 4.39 | Li 94% | −0.22 | −0.22 | 1.89 | 0.48 |
| 32 | 4.87 | Li 97% | 0.55 | 0.55 | 0.32 | 0.48 |
| 33 | 4.89 | Li 98% | −0.35 | −0.34 | 1.88 | 0.39 |
| 34 | 4.90 | Li 98% | −0.11 | −0.12 | 1.85 | 0.54 |
| 35 | 5.03 | Ti 48% | −0.10 | −0.10 | 0.98 | 0.26 |
| 36 | 5.03 | Ti 48% | −0.10 | −0.10 | 0.98 | 0.26 |
| 37 | 5.41 | Li 73% | −0.09 | −0.09 | 1.47 | 0.43 |
| 38 | 5.41 | Li 72% | −0.09 | −0.09 | 1.47 | 0.43 |
| 39 | 5.49 | Li 99% | 0.90 | 0.90 | 0.25 | 0.68 |
| 40 | 5.67 | Li 99% | −0.23 | −0.23 | 2.01 | 0.52 |
| 41 | 5.68 | Li 99% | −0.15 | −0.15 | 1.98 | 0.56 |
| 42 | 6.03 | Li 95% | −0.09 | −0.08 | 1.90 | 0.58 |
| 43 | 6.04 | Li 95% | −0.14 | −0.15 | 2.11 | 0.60 |
| 44 | 6.19 | Li 99% | 0.91 | 0.91 | 0.21 | 0.68 |
| 45 | 6.30 | Li 99% | −0.08 | −0.07 | 2.29 | 0.71 |
| 46 | 6.31 | Li 99% | −0.23 | −0.23 | 2.21 | 0.58 |
| 47 | 6.59 | Li 98% | −0.10 | −0.10 | 2.30 | 0.70 |
| 48 | 6.59 | Li 98% | −0.10 | −0.10 | 2.30 | 0.70 |
| 49 | 6.82 | Li 99% | −0.15 | −0.15 | 2.41 | 0.70 |
| 50 | 6.82 | Li 99% | −0.15 | −0.15 | 2.41 | 0.70 |
| 51 | 6.86 | Li 99% | 0.91 | 0.91 | 0.10 | 0.64 |
| 52 | 7.00 | Li 99% | 0.03 | 0.03 | 2.20 | 0.75 |
| 53 | 7.01 | Li 99% | −0.06 | −0.07 | 2.38 | 0.75 |
| 54 | 7.13 | Li 99% | 0.00 | 0.00 | 2.18 | 0.73 |
| 55 | 7.13 | Li 99% | −0.08 | −0.09 | 2.34 | 0.72 |
| 56 | 7.20 | Li 99% | −0.07 | −0.07 | 2.25 | 0.70 |
| 57 | 7.21 | Li 99% | −0.07 | −0.07 | 2.25 | 0.70 |
| 58 | 7.22 | Li 100% | −0.01 | −0.01 | 2.30 | 0.76 |
| 59 | 7.22 | Li 100% | −0.01 | −0.01 | 2.30 | 0.76 |
| 60 | 7.49 | Ti 77% | 0.15 | 0.15 | 0.22 | 0.18 |
| 61 | 7.53 | Li 99% | 1.14 | 1.14 | 0.63 | 0.97 |
| 62 | 8.14 | Li 98% | 1.05 | 1.05 | 0.87 | 0.99 |
| 63 | 8.67 | Li 99% | 0.93 | 0.93 | 1.01 | 0.96 |
| 64 | 9.14 | Li 99% | 0.92 | 0.92 | 1.23 | 1.03 |
| 65 | 9.54 | Li 99% | 0.89 | 0.89 | 1.33 | 1.04 |
| 66 | 9.85 | Li 99% | 0.94 | 0.94 | 1.58 | 1.15 |
| 67 | 10.08 | Li 99% | 0.90 | 0.90 | 1.65 | 1.15 |
| 68 | 10.22 | Li 100% | 0.91 | 0.91 | 1.61 | 1.14 |
| 69 | 10.27 | Li 100% | 0.92 | 0.92 | 1.83 | 1.23 |

Over the whole mesh, with the branches numbered by frequency at each wave vector:

| Branch | Range (THz) | Mean γ | Its standard deviation | Heat capacity at 300 K (k) | Mostly |
| --- | --- | --- | --- | --- | --- |
| 1 | 0.19 to 4.04 | −0.51 | 0.89 | 0.986 | Zr 79% |
| 2 | 0.38 to 4.22 | −0.55 | 0.80 | 0.981 | Zr 76% |
| 3 | 0.40 to 5.53 | 0.17 | 0.81 | 0.975 | Zr 59% |
| 4 | 0.63 to 5.56 | 0.11 | 0.45 | 0.972 | Zr 47% |
| 5 | 0.65 to 6.09 | 0.33 | 0.33 | 0.969 | Li 63% |
| 6 | 0.68 to 6.11 | 0.27 | 0.32 | 0.967 | Li 74% |
| 7 | 1.08 to 6.57 | 0.31 | 0.30 | 0.965 | Li 89% |
| 8 | 1.10 to 6.58 | 0.33 | 0.25 | 0.964 | Li 91% |
| 9 | 1.14 to 6.61 | 0.32 | 0.26 | 0.963 | Li 87% |
| 10 | 1.54 to 6.61 | 0.33 | 0.25 | 0.962 | Li 86% |
| 11 | 1.59 to 6.66 | 0.28 | 0.28 | 0.961 | Li 88% |
| 12 | 1.66 to 6.66 | 0.35 | 0.24 | 0.960 | Li 85% |
| 13 | 2.01 to 6.74 | 0.31 | 0.20 | 0.958 | Li 89% |
| 14 | 2.12 to 6.74 | 0.33 | 0.24 | 0.957 | Li 87% |
| 15 | 2.17 to 6.83 | 0.32 | 0.20 | 0.955 | Li 87% |
| 16 | 2.44 to 6.84 | 0.34 | 0.17 | 0.954 | Li 91% |
| 17 | 2.58 to 6.89 | 0.35 | 0.15 | 0.952 | Li 89% |
| 18 | 2.63 to 6.94 | 0.37 | 0.14 | 0.951 | Li 89% |
| 19 | 2.73 to 6.94 | 0.42 | 0.25 | 0.949 | Li 78% |
| 20 | 2.89 to 6.95 | 0.43 | 0.20 | 0.948 | Li 81% |
| 21 | 3.09 to 6.97 | 0.45 | 0.20 | 0.946 | Li 80% |
| 22 | 3.16 to 7.05 | 0.48 | 0.13 | 0.945 | Li 87% |
| 23 | 3.34 to 7.06 | 0.50 | 0.15 | 0.943 | Li 86% |
| 24 | 3.52 to 7.16 | 0.53 | 0.16 | 0.941 | Li 85% |
| 25 | 3.54 to 7.18 | 0.53 | 0.15 | 0.939 | Li 85% |
| 26 | 3.84 to 7.24 | 0.52 | 0.14 | 0.937 | Li 82% |
| 27 | 3.86 to 7.27 | 0.54 | 0.16 | 0.936 | Li 86% |
| 28 | 4.02 to 7.37 | 0.57 | 0.16 | 0.934 | Li 85% |
| 29 | 4.34 to 7.38 | 0.57 | 0.18 | 0.932 | Li 86% |
| 30 | 4.38 to 7.44 | 0.62 | 0.13 | 0.930 | Li 91% |
| 31 | 4.47 to 7.45 | 0.61 | 0.16 | 0.928 | Li 88% |
| 32 | 4.79 to 7.57 | 0.61 | 0.17 | 0.925 | Li 92% |
| 33 | 4.87 to 7.68 | 0.64 | 0.21 | 0.923 | Li 86% |
| 34 | 4.95 to 7.80 | 0.64 | 0.18 | 0.921 | Li 92% |
| 35 | 5.09 to 7.87 | 0.67 | 0.18 | 0.918 | Li 85% |
| 36 | 5.13 to 8.06 | 0.71 | 0.18 | 0.916 | Li 86% |
| 37 | 5.34 to 8.25 | 0.69 | 0.18 | 0.913 | Li 93% |
| 38 | 5.40 to 8.27 | 0.72 | 0.18 | 0.911 | Li 91% |
| 39 | 5.56 to 8.28 | 0.73 | 0.18 | 0.908 | Li 93% |
| 40 | 5.70 to 8.40 | 0.82 | 0.13 | 0.905 | Li 88% |
| 41 | 5.74 to 8.40 | 0.82 | 0.16 | 0.903 | Li 85% |
| 42 | 5.97 to 8.46 | 0.78 | 0.17 | 0.900 | Li 91% |
| 43 | 6.05 to 8.48 | 0.74 | 0.22 | 0.897 | Li 91% |
| 44 | 6.23 to 8.64 | 0.73 | 0.25 | 0.895 | Li 88% |
| 45 | 6.29 to 8.65 | 0.80 | 0.18 | 0.892 | Li 94% |
| 46 | 6.35 to 8.86 | 0.84 | 0.12 | 0.888 | Li 97% |
| 47 | 6.51 to 8.87 | 0.83 | 0.17 | 0.885 | Li 94% |
| 48 | 6.61 to 9.08 | 0.86 | 0.09 | 0.881 | Li 98% |
| 49 | 6.74 to 9.08 | 0.84 | 0.17 | 0.879 | Li 94% |
| 50 | 6.80 to 9.31 | 0.93 | 0.12 | 0.872 | Li 98% |
| 51 | 6.90 to 9.31 | 0.92 | 0.15 | 0.870 | Li 96% |
| 52 | 6.97 to 9.46 | 0.96 | 0.10 | 0.866 | Li 98% |
| 53 | 6.99 to 9.47 | 0.95 | 0.13 | 0.864 | Li 97% |
| 54 | 7.09 to 9.62 | 0.98 | 0.12 | 0.860 | Li 98% |
| 55 | 7.13 to 9.63 | 0.98 | 0.12 | 0.859 | Li 98% |
| 56 | 7.13 to 9.79 | 1.01 | 0.10 | 0.855 | Li 100% |
| 57 | 7.20 to 9.80 | 1.01 | 0.13 | 0.854 | Li 98% |
| 58 | 7.22 to 9.94 | 1.03 | 0.10 | 0.851 | Li 100% |
| 59 | 7.25 to 9.96 | 1.03 | 0.10 | 0.849 | Li 99% |
| 60 | 7.46 to 10.07 | 1.02 | 0.16 | 0.846 | Li 97% |
| 61 | 7.57 to 10.09 | 1.05 | 0.08 | 0.844 | Li 99% |
| 62 | 8.15 to 10.16 | 1.06 | 0.07 | 0.840 | Li 100% |
| 63 | 8.67 to 10.18 | 1.08 | 0.05 | 0.836 | Li 100% |
| 64 | 8.93 to 10.22 | 1.10 | 0.04 | 0.833 | Li 100% |
| 65 | 9.07 to 10.25 | 1.11 | 0.04 | 0.830 | Li 100% |
| 66 | 9.09 to 10.26 | 1.12 | 0.03 | 0.827 | Li 100% |
| 67 | 9.11 to 10.28 | 1.13 | 0.03 | 0.825 | Li 100% |
| 68 | 9.28 to 10.29 | 1.07 | 0.05 | 0.823 | Li 100% |
| 69 | 9.28 to 10.31 | 1.09 | 0.06 | 0.822 | Li 100% |

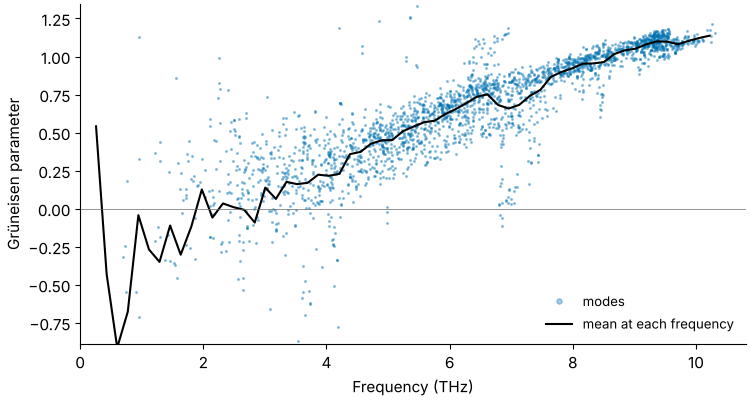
The volume Grüneisen parameters of 2,500 modes of F1 picked at random from the mesh, of which 23 lie outside the plot. A positive one softens as the crystal swells. Modes with a negative one hold 5.3% of the heat capacity at 300 K.

### Expansion to first order

Warming at a fixed cell builds up a thermal pressure, positive in compression, whose slope with temperature is Σ c·γᵢ/V over the modes, where c is a mode's heat capacity. Letting the cell yield turns that into α = S·Σ c·γ/V. At 300 K, Cv = 2.7281 k per atom and V = 20.288 Å³ per atom, so Cv/V = 1.8566 MPa/K.

| Direction | γ, weighted by heat capacity | Thermal pressure's slope (MPa/K) | α (10⁻⁶/K) |
| --- | --- | --- | --- |
| xx | 0.609 | 1.131 | 7.61 |
| yy | 0.609 | 1.131 | 7.61 |
| zz | 0.666 | 1.236 | 60.61 |
| yz | 0.000 | 0.000 | −0.05 |
| xz | 0.000 | 0.000 | −0.03 |
| xy | 0.002 | 0.003 | 0.74 |

The first three add up to a volume coefficient of 75.8×10⁻⁶/K, and the shears are engineering strains. The tensor's principal values are 7.2, 8.0, 60.6×10⁻⁶/K. Zero-point motion alone swells the static cell by 1.54% in volume. The heat capacity at constant pressure adds T·V·α·C·α, which is 0.0406 k per atom at 300 K.

| T (K) | γ = αBV/Cv | α along a (10⁻⁶/K) | along b | along c | α volume | Volume over the static one (%) | Cp (J/(K mol of atoms)) |
| --- | --- | --- | --- | --- | --- | --- | --- |
| 30 | 0.123 | −0.66 | −0.66 | 2.02 | 0.70 | 1.544 | 1.116 |
| 40 | 0.226 | −0.80 | −0.80 | 4.31 | 2.73 | 1.546 | 2.339 |
| 50 | 0.309 | −0.60 | −0.60 | 7.42 | 6.23 | 1.550 | 3.914 |
| 75 | 0.450 | 0.83 | 0.83 | 17.75 | 19.43 | 1.581 | 8.391 |
| 100 | 0.527 | 2.54 | 2.54 | 28.48 | 33.60 | 1.648 | 12.390 |
| 125 | 0.571 | 3.96 | 3.96 | 37.33 | 45.31 | 1.747 | 15.439 |
| 150 | 0.598 | 5.03 | 5.03 | 44.03 | 54.15 | 1.872 | 17.659 |
| 200 | 0.627 | 6.39 | 6.39 | 52.68 | 65.54 | 2.174 | 20.461 |
| 250 | 0.641 | 7.15 | 7.15 | 57.57 | 71.97 | 2.519 | 22.045 |
| 300 | 0.649 | 7.61 | 7.61 | 60.52 | 75.83 | 2.889 | 23.020 |
| 350 | 0.654 | 7.90 | 7.90 | 62.40 | 78.31 | 3.275 | 23.669 |
| 400 | 0.657 | 8.10 | 8.10 | 63.68 | 79.97 | 3.671 | 24.130 |
| 450 | 0.659 | 8.24 | 8.24 | 64.57 | 81.15 | 4.074 | 24.475 |
| 500 | 0.661 | 8.34 | 8.34 | 65.22 | 82.00 | 4.482 | 24.747 |

Under 30 K the mesh is too coarse for the few modes that count. By 600 K the strain from warming has passed 1.7% in the mean or 3% in one direction, and a theory of first order gives no value.

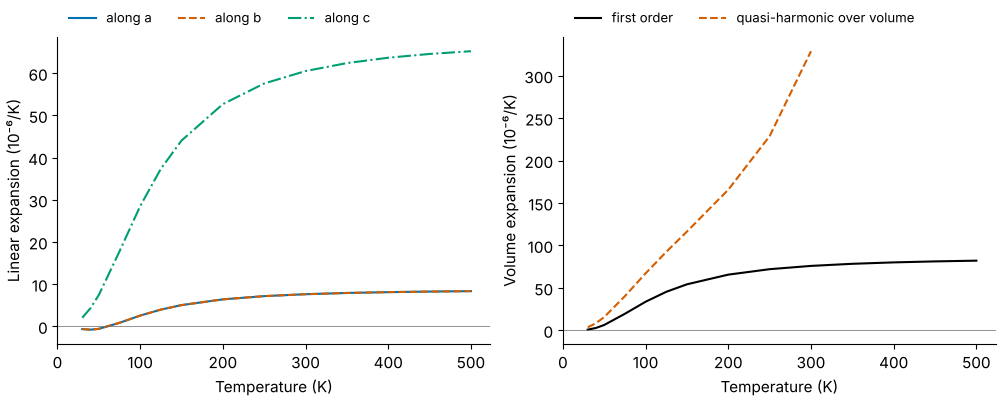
The coefficients of thermal expansion of F1, along the conventional cell's axes to first order (left) and of its volume (right). The first-order curves end before the strain from warming passes 1.7% in the mean or 3% in one direction. The quasi-harmonic curve ends where its least free energy leaves the volumes in the fit, or at 1,000 K.

### The quasi-harmonic approximation over volume

At each of these volumes the cell's shape and the atoms were relaxed in the static potential, and the phonons were calculated again. Energies are in meV per atom, the static one being measured from the static minimum.

| Change (%) | Volume (Å³/atom) | Static energy | Static pressure (GPa) | Lowest mode (THz) | Mean (THz) | Phonons' free energy at 0 K | 300 K | 600 K | 900 K | In the fit |
| --- | --- | --- | --- | --- | --- | --- | --- | --- | --- | --- |
| −3.5 | 19.577 | 1.28 | 0.590 | 0.20 | 6.608 | 40.99 | 2.24 | −109.01 | −259.54 | no |
| −2.0 | 19.882 | 0.41 | 0.326 | 0.20 | 6.516 | 40.42 | 1.14 | −111.02 | −262.50 | yes |
| −1.0 | 20.085 | 0.10 | 0.161 | 0.21 | 6.465 | 40.11 | 0.58 | −112.05 | −264.01 | yes |
| 0.0 | 20.288 | 0.00 | 0.000 | 0.21 | 6.415 | 39.80 | 0.00 | −113.11 | −265.57 | yes |
| 1.0 | 20.490 | 0.10 | −0.157 | 0.22 | 6.364 | 39.48 | −0.59 | −114.21 | −267.20 | yes |
| 2.0 | 20.693 | 0.40 | −0.311 | 0.21 | 6.310 | 39.15 | −1.25 | −115.42 | −268.99 | yes |
| 3.5 | 20.998 | 1.20 | −0.537 | 0.20 | 6.218 | 38.57 | −2.40 | −117.57 | −272.16 | yes |
| 5.0 | 21.302 | 2.43 | −0.754 | 0.21 | 6.102 | 37.85 | −3.92 | −120.40 | −276.35 | yes |
| 7.0 | 21.708 | 4.68 | −1.018 | 0.20 | 5.932 | 36.80 | −6.18 | −124.63 | −282.61 | yes |
| 9.5 | 22.215 | 8.38 | −1.311 | 0.22 | 5.766 | 35.77 | −8.37 | −128.75 | −288.72 | no |

Modes that are imaginary or under 0.1 THz are left out of the sums, and take their entropy with them. So the fit uses the longest run of volumes round the static one in which a real lowest mode keeps a third of its frequency, the share that is left out changes by under 0.05%, the cell relaxed, and the results lie on smooth curves.

The static energy is fitted by a third-order Birch–Murnaghan curve, which gives the calculated pressures within 0.01 GPa, and the phonons' free energy by a parabola, which misses it at 300 K by at most 0.093 meV per atom. Their sum F is least at the equilibrium volume. There B = V·∂²F/∂V², α = (∂s/∂V)/B with s the entropy, and Cp = Cv + T·V·B·α².

| T (K) | Volume (Å³/atom) | B (GPa) | α volume (10⁻⁶/K) | The same to first order | Cp (J/(K mol of atoms)) |
| --- | --- | --- | --- | --- | --- |
| 0 | 20.6733 | 12.8 | 0.0 | 0.0 | 0.000 |
| 50 | 20.6774 | 12.7 | 15.6 | 6.2 | 4.009 |
| 75 | 20.6916 | 12.5 | 40.2 | 19.4 | 8.592 |
| 100 | 20.7189 | 12.2 | 67.0 | 33.6 | 12.673 |
| 125 | 20.7605 | 11.7 | 92.3 | 45.3 | 15.797 |
| 150 | 20.8148 | 11.2 | 116.3 | 54.2 | 18.110 |
| 200 | 20.9613 | 10.1 | 165.7 | 65.5 | 21.235 |
| 250 | 21.1672 | 8.8 | 228.8 | 72.0 | 23.496 |
| 300 | 21.4593 | 7.3 | 328.8 | 75.8 | 25.978 |

By 350 K the least free energy has left the volumes in the fit, and no value is given.

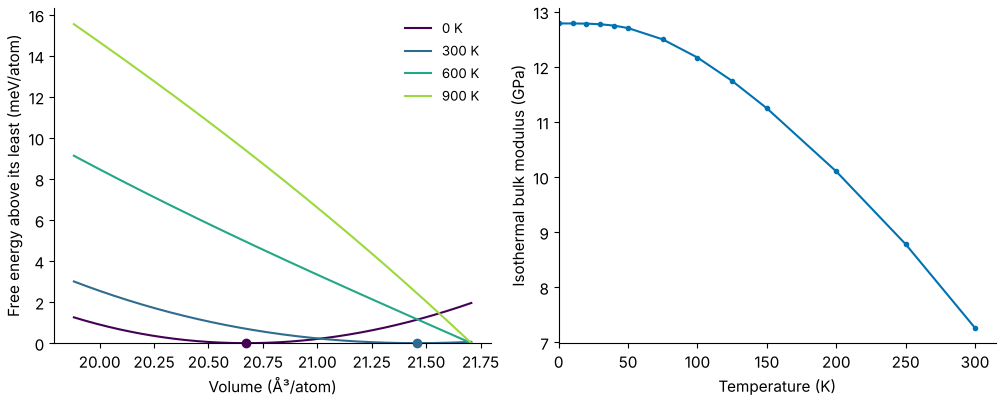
The fitted quasi-harmonic free energy of F1 against volume, each curve measured from its own lowest value, with a dot on each minimum that lies inside the range (left). The bulk modulus is the curvature at the minimum (right).

### Error bars

The first-order calculation was repeated with a supercell of 1748 atoms, a mesh of 16×16×2 and strains of ±1.0%. Its lowest mode is 0.25 THz. At 300 K the two runs give the following.

| Run | α along a (10⁻⁶/K) | along b | along c | α volume | γ = αBV/Cv | Static B (GPa) | Cp (J/(K mol of atoms)) | Entropy (J/(K mol of atoms)) |
| --- | --- | --- | --- | --- | --- | --- | --- | --- |
| Main | 7.61 | 7.61 | 60.52 | 75.83 | 0.65 | 15.89 | 23.02 | 27.32 |
| Repeated | 7.49 | 7.49 | 60.72 | 75.80 | 0.65 | 15.88 | 23.02 | 27.32 |

The fit over volume was repeated without an outer volume.

| Fit | B (GPa) | α volume (10⁻⁶/K) |
| --- | --- | --- |
| All volumes | 7.26 | 328.82 |
| Without the smallest | 6.29 | 396.92 |

The potential was tested against r²SCAN+rVV10 in a cell of 23 atoms of F1, at rest and with every atom moved at random by about 0.06 Å along each axis, one way and then the opposite way. The part of the forces that changes sign is harmonic, and the part that keeps its sign is anharmonic.

| Part | DFT's rms force (eV/Å) | The potential's over DFT's, by least squares | Rms miss |
| --- | --- | --- | --- |
| Harmonic | 0.1816 | 1.00 | 6% |
| Anharmonic | 0.0209 | 0.92 | 35% |

Scaling each set of constants to match DFT gives a further row. The expansion goes as the cubic constants over the square of the harmonic ones, γ as their plain ratio, B as the harmonic ones, and the entropy as −1.5R times their logarithm.

| Value | Source | Arithmetic | Change |
| --- | --- | --- | --- |
| Volume expansion, first order (10⁻⁶/K) | supercell, mesh and strain | 75.80 − 75.83 | −0.03 |
| Volume expansion, first order (10⁻⁶/K) | the two theories | 328.82 − 75.83 | 252.99 |
| Volume expansion, first order (10⁻⁶/K) | the overall force ratio to DFT | 75.83 × (1.00²/0.92 − 1) | 6.59 |
| Volume expansion, quasi-harmonic over volume (10⁻⁶/K) | the two theories | 75.83 − 328.82 | −252.99 |
| Volume expansion, quasi-harmonic over volume (10⁻⁶/K) | the fit's range | 396.92 − 328.82 | 68.10 |
| Volume expansion, quasi-harmonic over volume (10⁻⁶/K) | the overall force ratio to DFT | 328.82 × (1.00²/0.92 − 1) | 28.59 |
| Grüneisen parameter, αBV/Cv | supercell, mesh and strain | 0.65 − 0.65 | 0.00 |
| Grüneisen parameter, αBV/Cv | the two theories | 252.99 × 0.0086, which is BV/Cv in 10⁶ K | 2.18 |
| Grüneisen parameter, αBV/Cv | the overall force ratio to DFT | 0.65 × (1.00/0.92 − 1) | 0.06 |
| Cp (J/(K mol of atoms)) | supercell, mesh and strain | 23.02 − 23.02 | 0.00 |
| Cp (J/(K mol of atoms)) | the expansion's bar | 2 × 253.08/75.83 × 0.34, which is Cp − Cv | 2.27 |
| Vibrational entropy (J/(K mol of atoms)) | supercell, mesh and strain | 27.32 − 27.32 | 0.00 |
| Vibrational entropy (J/(K mol of atoms)) | the overall force ratio to DFT | 1.5R × ln 1.00 | 0.00 |
| Static bulk modulus (GPa) | supercell, mesh and strain | 15.88 − 15.89 | −0.01 |
| Static bulk modulus (GPa) | the overall force ratio to DFT | 15.89 × (1/1.00 − 1) | 0.00 |
| Bulk modulus, quasi-harmonic over volume (GPa) | the fit's range | 6.29 − 7.26 | −0.97 |
| Bulk modulus, quasi-harmonic over volume (GPa) | the overall force ratio to DFT | 7.26 × (1/1.00 − 1) | 0.00 |

A value's bar is the root of the sum of the squares of its changes, and at least one in the last place that is printed.

## The polymorph's values

| At 300 K | Value | Error bar | The bar covers |
| --- | --- | --- | --- |
| Volume expansion, first order (10⁻⁶/K) | 75.8 | ±253.1 | supercell, mesh and strain; the two theories; the overall force ratio to DFT |
| Volume expansion, quasi-harmonic over volume (10⁻⁶/K) | 328.8 | ±263.6 | the two theories; the fit's range; the overall force ratio to DFT |
| Grüneisen parameter, αBV/Cv | 0.65 | ±2.18 | supercell, mesh and strain; the two theories; the overall force ratio to DFT |
| Cp (J/(K mol of atoms)) | 23.02 | ±2.27 | supercell, mesh and strain; the expansion's bar |
| Vibrational entropy (J/(K mol of atoms)) | 27.32 | ±0.01 | supercell, mesh and strain; the overall force ratio to DFT |
| Static bulk modulus (GPa) | 15.9 | ±0.1 | supercell, mesh and strain; the overall force ratio to DFT |
| Bulk modulus, quasi-harmonic over volume (GPa) | 7.3 | ±1.0 | the fit's range; the overall force ratio to DFT |
| Cp (J/(g K)) | 1.434 | ±0.141 | supercell, mesh and strain; the expansion's bar |
| Debye temperature of the hot limit, from the mean square frequency (K) | 420 | not calculated | nothing |

The linear expansion of F1 at 300 K, to first order and in 10⁻⁶/K, is:

| Run | Along a | Along b | Along c | Least principal value | Middle | Greatest |
| --- | --- | --- | --- | --- | --- | --- |
| Main | 7.6 | 7.6 | 60.5 | 7.2 | 8.0 | 60.6 |
| Repeated with other settings | 7.5 | 7.5 | 60.7 | 7.4 | 7.6 | 60.8 |

As a test, six supercells were drawn from the harmonic phonons' own distribution of displacements, with zero-point motion. This is the rms force that the harmonic constants miss in them, as a share of the whole, at the first of 100, 300 and 600 K where it passes 40%. The test's supercell is smaller than the phonons', and has harmonic constants of its own. A large share need not shift an element's mean frequency much.

| T (K) | All atoms of F1 | Li | Ti | Zr |
| --- | --- | --- | --- | --- |
| 600 | 38% | 44% | 27% | 27% |

No bar covers anharmonicity beyond the quasi-harmonic level or the functional's error. The test against DFT enters only as overall ratios of the forces in a fixed cell, and strains nothing, so the potential's error can be far over these bars, most of all in the bulk modulus. Even at 100 K the two routes give 33.6 and 67.0 × 10⁻⁶/K for F1, so their difference may be partly numerical. For Li in F1 44% of the rms force isn't harmonic at 600 K, so that element's motion is rough from there. Values above room temperature assume that the phase survives. The electrons' heat capacity is left out.
